# The electronic properties of each polymorph of BaEuZnBr6

The nominal charges in BaEuZnBr6 are Ba +2, Eu +2, Zn +2 and Br -1. A search with a learned interatomic potential found its low states, of which a few were chosen to stand for the rest. The states were relaxed in DFT (VASP 6.6.1, r²SCAN+rVV10, PAW, a cutoff of 600 eV, no spin-orbit coupling and no U), keeping their symmetry. They were picked by the potential's energies, as the lowest states of the close polymorphs and of some unlike ones, with samples of the orderings, so some low states are left out. The relaxations used a coarser k-mesh than the final energies and bands. Spins started parallel, so other magnetic orders weren't tried here. A structure is given by its space group, its conventional cell in Å and degrees, and one atom of each site, with its Wyckoff position and fractional coordinates. Wave vectors and meshes refer to the primitive cell that was calculated, which isn't always the one printed. An atom's neighbours are those within 1.2 times the distance of its nearest, with each distance scaled by the two atoms' covalent radii, and any within the sum of those radii.

The states, with their space group (at a looser tolerance than in the listed structures), their energy in meV per atom above the lowest in DFT and in the learned potential, their volume in Å³/atom, and their r²SCAN+rVV10 gap in eV:
S2 (one ordering of polymorph F1), P-1: 0.0, +0.1, 32.39, 1.00, spin-polarised
S326 (an ordered state), Pc: +0.1, +11.4, 30.01, 0.81, spin-polarised
F1-1 (one ordering of polymorph F1), P1: +0.3, 0.0, 32.40, 0.98, spin-polarised
S267 (an ordered state), P1: +0.6, +4.4, 32.79, 0.94, spin-polarised
F1-SQS (a special quasirandom structure of polymorph F1), P1: +0.8, +0.6, 32.37, 1.01, spin-polarised
F2-1 (one ordering of polymorph F2), P1: +1.8, +2.1, 32.40, 1.02, spin-polarised
S269 (an ordered state), P1: +2.8, +5.2, 33.01, 0.97, spin-polarised
F2-14 (an ordering of polymorph F2), P1: +2.8, +2.9, 32.43, 1.00, spin-polarised
F3-1 (one ordering of polymorph F3), P1: +3.0, +3.3, 32.19, 1.01, spin-polarised
F3-7 (an ordering of polymorph F3), P1: +3.5, +3.8, 32.16, 0.97, spin-polarised
S279 (an ordered state of polymorph S269), P1: +3.5, +6.3, 32.80, 0.95, spin-polarised
F3-21 (an ordering of polymorph F3), P1: +3.7, +4.3, 32.17, 0.96, spin-polarised
F2-31 (an ordering of polymorph F2), P1: +3.9, +3.4, 32.41, 0.98, spin-polarised
S268 (an ordered state), P1: +4.4, +5.0, 32.42, 0.95, spin-polarised
F2-58 (an ordering of polymorph F2), P1: +4.8, +4.3, 32.51, 1.03, spin-polarised
S271 (an ordered state), P1: +6.0, +5.5, 32.51, 1.00, spin-polarised
S272 (an ordered state), P1: +6.0, +5.5, 32.54, 1.04, spin-polarised
F3-34 (an ordering of polymorph F3), P1: +6.1, +5.5, 32.28, 0.99, spin-polarised
S322 (an ordered state of polymorph S299), P21212: +7.7, +11.3, 33.70, 1.03, spin-polarised
S286 (an ordered state), P21: +8.7, +9.3, 32.52, 0.97, spin-polarised
S403 (an ordered state), P1: +10.6, +18.4, 32.46, 0.96, spin-polarised
D-a (an ordered state, assigned to no polymorph), P1: +40.7, +46.7, 32.59, 0.67, spin-polarised
D-b (an ordered state, assigned to no polymorph), P1: +47.0, +51.8, 32.82, 0.61, spin-polarised
A state whose name ends in a letter was picked for DFT after the first search, and isn't in the final list of states.

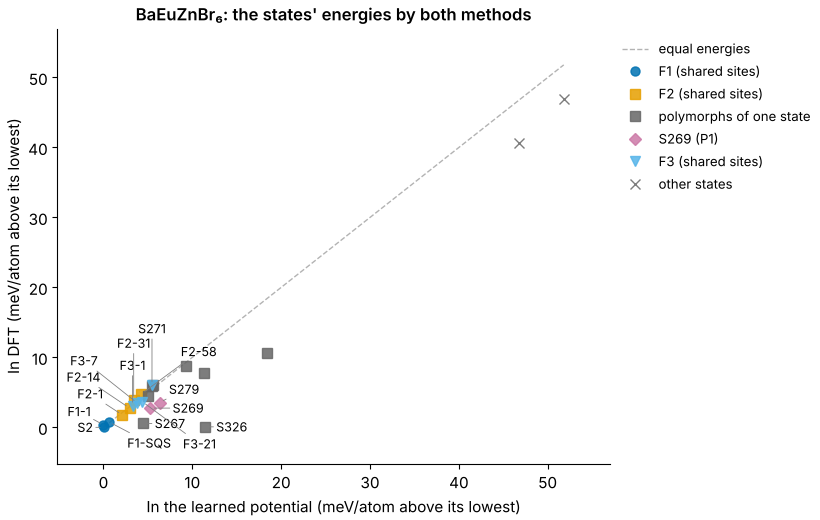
The static energies of the 23 states relaxed in r²SCAN+rVV10 against the learned potential's, by polymorph. DFT puts S2 lowest, and the potential's lowest of these, F1-1, 0.3 meV/atom above it. After a common shift the two differ by 3.1 meV/atom, as a root mean square.

## Each polymorph's properties

Each polymorph has its own properties, averaged over its own orderings and no others. An ordering's share is the potential's, for all the orderings that it stands for, times the Boltzmann factor of what DFT changes in the energy of its cell. Where one ordering's DFT energy is rough, its polymorph keeps the potential's shares, and DFT moves no weight. An error of 1 meV per atom in a large cell is several kT, so DFT's shares can fall on one ordering by chance, and the average under the potential's own shares follows in brackets. The spread is that over the orderings. The polymorphs' properties are for static structures, with no thermal expansion and no shift of the gap by vibrations.

Polymorph F1 at 100 K: S2 97%, F1-1 3.0%. That is 1.1 effective orderings, and DFT moved 28% of the weight.
volume: 32.39 Å³/atom, spread 0.00 (32.40)
r²SCAN+rVV10 gap: 1.003 eV, spread 0.004 (0.995)
r²SCAN+rVV10 direct gap: 1.006 eV, spread 0.005 (0.998)
net moment: 0.778 μB/atom
mean inverse hole mass: 0.02 per electron mass, spread 0.00 (0.02)
mean inverse electron mass: 2.28 per electron mass, spread 0.00 (2.29)

Polymorph F1 at 200 K: S2 98%, F1-1 2.1%. That is 1.0 effective orderings, and DFT moved 5.5% of the weight.
volume: 32.39 Å³/atom, spread 0.00 (32.39)
r²SCAN+rVV10 gap: 1.003 eV, spread 0.004 (1.002)
r²SCAN+rVV10 direct gap: 1.006 eV, spread 0.004 (1.004)
net moment: 0.778 μB/atom
mean inverse hole mass: 0.02 per electron mass, spread 0.00 (0.02)
mean inverse electron mass: 2.28 per electron mass, spread 0.00 (2.28)

Polymorph F1 at 300 K: S2 98%, F1-1 1.5%. That is 1.0 effective orderings, and DFT moved 2.2% of the weight.
volume: 32.39 Å³/atom, spread 0.00 (32.39)
r²SCAN+rVV10 gap: 1.003 eV, spread 0.003 (1.002)
r²SCAN+rVV10 direct gap: 1.006 eV, spread 0.003 (1.006)
net moment: 0.778 μB/atom
mean inverse hole mass: 0.02 per electron mass, spread 0.00 (0.02)
mean inverse electron mass: 2.28 per electron mass, spread 0.00 (2.28)

Polymorph F1 at 450 K: S2 99%, F1-1 1.2%. That is 1.0 effective orderings, and DFT moved 1.0% of the weight.
volume: 32.39 Å³/atom, spread 0.00 (32.39)
r²SCAN+rVV10 gap: 1.003 eV, spread 0.003 (1.003)
r²SCAN+rVV10 direct gap: 1.006 eV, spread 0.003 (1.006)
net moment: 0.778 μB/atom
mean inverse hole mass: 0.02 per electron mass, spread 0.00 (0.02)
mean inverse electron mass: 2.28 per electron mass, spread 0.00 (2.28)

Polymorph F1 at 600 K: S2 99%, F1-1 1.1%. That is 1.0 effective orderings, and DFT moved 0.6% of the weight.
volume: 32.39 Å³/atom, spread 0.00 (32.39)
r²SCAN+rVV10 gap: 1.003 eV, spread 0.003 (1.003)
r²SCAN+rVV10 direct gap: 1.006 eV, spread 0.003 (1.006)
net moment: 0.778 μB/atom
mean inverse hole mass: 0.02 per electron mass, spread 0.00 (0.02)
mean inverse electron mass: 2.28 per electron mass, spread 0.00 (2.28)

Polymorph F1 at 750 K: S2 99%. That is 1.0 effective orderings, and DFT moved 0.4% of the weight.
volume: 32.39 Å³/atom, spread 0.00 (32.39)
r²SCAN+rVV10 gap: 1.003 eV, spread 0.003 (1.003)
r²SCAN+rVV10 direct gap: 1.006 eV, spread 0.003 (1.006)
net moment: 0.778 μB/atom
mean inverse hole mass: 0.02 per electron mass, spread 0.00 (0.02)
mean inverse electron mass: 2.28 per electron mass, spread 0.00 (2.28)

Polymorph F1 at 900 K: S2 99%. That is 1.0 effective orderings, and DFT moved 0.3% of the weight.
volume: 32.39 Å³/atom, spread 0.00 (32.39)
r²SCAN+rVV10 gap: 1.003 eV, spread 0.002 (1.003)
r²SCAN+rVV10 direct gap: 1.006 eV, spread 0.003 (1.006)
net moment: 0.778 μB/atom
mean inverse hole mass: 0.02 per electron mass, spread 0.00 (0.02)
mean inverse electron mass: 2.28 per electron mass, spread 0.00 (2.28)

Polymorph F1 at 1050 K: S2 99%. That is 1.0 effective orderings, and DFT moved 0.2% of the weight.
volume: 32.39 Å³/atom, spread 0.00 (32.39)
r²SCAN+rVV10 gap: 1.003 eV, spread 0.002 (1.003)
r²SCAN+rVV10 direct gap: 1.006 eV, spread 0.003 (1.006)
net moment: 0.778 μB/atom
mean inverse hole mass: 0.02 per electron mass, spread 0.00 (0.02)
mean inverse electron mass: 2.28 per electron mass, spread 0.00 (2.28)

Polymorph F1 at 1200 K: S2 99%. That is 1.0 effective orderings, and DFT moved 0.2% of the weight.
volume: 32.39 Å³/atom, spread 0.00 (32.39)
r²SCAN+rVV10 gap: 1.003 eV, spread 0.002 (1.003)
r²SCAN+rVV10 direct gap: 1.006 eV, spread 0.003 (1.006)
net moment: 0.778 μB/atom
mean inverse hole mass: 0.02 per electron mass, spread 0.00 (0.02)
mean inverse electron mass: 2.28 per electron mass, spread 0.00 (2.28)

Polymorph F1 at 1500 K: S2 99%. That is 1.0 effective orderings, and DFT moved 0.2% of the weight.
volume: 32.39 Å³/atom, spread 0.00 (32.39)
r²SCAN+rVV10 gap: 1.003 eV, spread 0.002 (1.003)
r²SCAN+rVV10 direct gap: 1.006 eV, spread 0.003 (1.006)
net moment: 0.778 μB/atom
mean inverse hole mass: 0.02 per electron mass, spread 0.00 (0.02)
mean inverse electron mass: 2.28 per electron mass, spread 0.00 (2.28)

Polymorph F1 at 1800 K: S2 99%. That is 1.0 effective orderings, and DFT moved 0.1% of the weight.
volume: 32.39 Å³/atom, spread 0.00 (32.39)
r²SCAN+rVV10 gap: 1.003 eV, spread 0.002 (1.003)
r²SCAN+rVV10 direct gap: 1.006 eV, spread 0.002 (1.006)
net moment: 0.778 μB/atom
mean inverse hole mass: 0.02 per electron mass, spread 0.00 (0.02)
mean inverse electron mass: 2.28 per electron mass, spread 0.00 (2.28)

Polymorph S326, which is taken as one ordered structure:
volume: 30.01 Å³/atom
r²SCAN+rVV10 gap: 0.813 eV
r²SCAN+rVV10 direct gap: 0.817 eV
net moment: 0.778 μB/atom
mean inverse hole mass: 0.03 per electron mass
mean inverse electron mass: 1.86 per electron mass

Polymorph S267, which is taken as one ordered structure:
volume: 32.79 Å³/atom
r²SCAN+rVV10 gap: 0.942 eV
r²SCAN+rVV10 direct gap: 0.950 eV
net moment: 0.778 μB/atom
mean inverse hole mass: 0.01 per electron mass
mean inverse electron mass: 2.19 per electron mass

Polymorph F2 at 100 K: F2-1 81%, F2-14 19%. That is 1.4 effective orderings, and DFT moved 15% of the weight.
volume: 32.41 Å³/atom, spread 0.01 (32.41)
r²SCAN+rVV10 gap: 1.012 eV, spread 0.007 (1.009)
r²SCAN+rVV10 direct gap: 1.012 eV, spread 0.007 (1.009)
net moment: 0.778 μB/atom
mean inverse hole mass: 0.05 per electron mass, spread 0.01 (0.05)
mean inverse electron mass: 2.39 per electron mass, spread 0.02 (2.40)

Polymorph F2 at 200 K: F2-14 54%, F2-1 41%, F2-31 4.0%. That is 2.2 effective orderings, and DFT moved 14% of the weight.
volume: 32.42 Å³/atom, spread 0.01 (32.42)
r²SCAN+rVV10 gap: 1.004 eV, spread 0.010 (1.002)
r²SCAN+rVV10 direct gap: 1.004 eV, spread 0.010 (1.002)
net moment: 0.778 μB/atom
mean inverse hole mass: 0.04 per electron mass, spread 0.01 (0.04)
mean inverse electron mass: 2.41 per electron mass, spread 0.03 (2.42)

Polymorph F2 at 300 K: F2-14 60%, F2-1 26%, F2-31 10%, F2-58 3.7%. That is 2.3 effective orderings, and DFT moved 17% of the weight.
volume: 32.42 Å³/atom, spread 0.02 (32.43)
r²SCAN+rVV10 gap: 1.002 eV, spread 0.011 (1.000)
r²SCAN+rVV10 direct gap: 1.002 eV, spread 0.011 (1.000)
net moment: 0.778 μB/atom
mean inverse hole mass: 0.04 per electron mass, spread 0.01 (0.04)
mean inverse electron mass: 2.42 per electron mass, spread 0.03 (2.43)

Polymorph F2 at 450 K: F2-14 58%, F2-31 17%, F2-1 16%, F2-58 8.7%. That is 2.5 effective orderings, and DFT moved 14% of the weight.
volume: 32.43 Å³/atom, spread 0.03 (32.43)
r²SCAN+rVV10 gap: 1.001 eV, spread 0.013 (1.000)
r²SCAN+rVV10 direct gap: 1.001 eV, spread 0.013 (1.000)
net moment: 0.778 μB/atom
mean inverse hole mass: 0.04 per electron mass, spread 0.01 (0.03)
mean inverse electron mass: 2.43 per electron mass, spread 0.03 (2.44)

Polymorph F2 at 600 K: F2-14 54%, F2-31 21%, F2-58 13%, F2-1 13%. That is 2.8 effective orderings, and DFT moved 12% of the weight.
volume: 32.43 Å³/atom, spread 0.03 (32.44)
r²SCAN+rVV10 gap: 1.001 eV, spread 0.014 (1.001)
r²SCAN+rVV10 direct gap: 1.001 eV, spread 0.014 (1.001)
net moment: 0.778 μB/atom
mean inverse hole mass: 0.03 per electron mass, spread 0.01 (0.03)
mean inverse electron mass: 2.43 per electron mass, spread 0.03 (2.44)

Polymorph F2 at 750 K: F2-14 50%, F2-31 23%, F2-58 16%, F2-1 10%. That is 2.9 effective orderings, and DFT moved 10% of the weight.
volume: 32.44 Å³/atom, spread 0.03 (32.44)
r²SCAN+rVV10 gap: 1.001 eV, spread 0.015 (1.002)
r²SCAN+rVV10 direct gap: 1.001 eV, spread 0.015 (1.002)
net moment: 0.778 μB/atom
mean inverse hole mass: 0.03 per electron mass, spread 0.01 (0.03)
mean inverse electron mass: 2.44 per electron mass, spread 0.02 (2.44)

Polymorph F2 at 900 K: F2-14 48%, F2-31 25%, F2-58 18%, F2-1 9.2%. That is 3.0 effective orderings, and DFT moved 8.0% of the weight.
volume: 32.44 Å³/atom, spread 0.03 (32.44)
r²SCAN+rVV10 gap: 1.002 eV, spread 0.016 (1.002)
r²SCAN+rVV10 direct gap: 1.002 eV, spread 0.016 (1.002)
net moment: 0.778 μB/atom
mean inverse hole mass: 0.03 per electron mass, spread 0.01 (0.03)
mean inverse electron mass: 2.44 per electron mass, spread 0.02 (2.44)

Polymorph F2 at 1050 K: F2-14 46%, F2-31 26%, F2-58 20%, F2-1 8.4%. That is 3.1 effective orderings, and DFT moved 6.9% of the weight.
volume: 32.44 Å³/atom, spread 0.03 (32.44)
r²SCAN+rVV10 gap: 1.002 eV, spread 0.017 (1.002)
r²SCAN+rVV10 direct gap: 1.002 eV, spread 0.017 (1.002)
net moment: 0.778 μB/atom
mean inverse hole mass: 0.03 per electron mass, spread 0.01 (0.03)
mean inverse electron mass: 2.44 per electron mass, spread 0.02 (2.44)

Polymorph F2 at 1200 K: F2-14 44%, F2-31 27%, F2-58 21%, F2-1 7.8%. That is 3.1 effective orderings, and DFT moved 6.0% of the weight.
volume: 32.44 Å³/atom, spread 0.04 (32.44)
r²SCAN+rVV10 gap: 1.002 eV, spread 0.017 (1.002)
r²SCAN+rVV10 direct gap: 1.002 eV, spread 0.017 (1.002)
net moment: 0.778 μB/atom
mean inverse hole mass: 0.03 per electron mass, spread 0.01 (0.03)
mean inverse electron mass: 2.44 per electron mass, spread 0.02 (2.44)

Polymorph F2 at 1500 K: F2-14 42%, F2-31 27%, F2-58 24%, F2-1 7.0%. That is 3.2 effective orderings, and DFT moved 4.8% of the weight.
volume: 32.44 Å³/atom, spread 0.04 (32.44)
r²SCAN+rVV10 gap: 1.003 eV, spread 0.017 (1.003)
r²SCAN+rVV10 direct gap: 1.003 eV, spread 0.017 (1.003)
net moment: 0.778 μB/atom
mean inverse hole mass: 0.03 per electron mass, spread 0.01 (0.03)
mean inverse electron mass: 2.44 per electron mass, spread 0.02 (2.44)

Polymorph F2 at 1800 K: F2-14 41%, F2-31 28%, F2-58 25%, F2-1 6.4%. That is 3.2 effective orderings, and DFT moved 4.0% of the weight.
volume: 32.44 Å³/atom, spread 0.04 (32.44)
r²SCAN+rVV10 gap: 1.003 eV, spread 0.018 (1.003)
r²SCAN+rVV10 direct gap: 1.003 eV, spread 0.018 (1.003)
net moment: 0.778 μB/atom
mean inverse hole mass: 0.03 per electron mass, spread 0.01 (0.03)
mean inverse electron mass: 2.44 per electron mass, spread 0.02 (2.45)

Polymorph S269, which is taken as one ordered structure:
volume: 33.01 Å³/atom
r²SCAN+rVV10 gap: 0.971 eV
r²SCAN+rVV10 direct gap: 0.971 eV
net moment: 0.778 μB/atom
mean inverse hole mass: 0.02 per electron mass
mean inverse electron mass: 2.19 per electron mass

Polymorph F3 at 100 K: F3-7 53%, F3-1 26%, F3-21 21%. That is 2.6 effective orderings, and DFT moved 15% of the weight.
volume: 32.17 Å³/atom, spread 0.01 (32.17)
r²SCAN+rVV10 gap: 0.979 eV, spread 0.020 (0.985)
r²SCAN+rVV10 direct gap: 0.979 eV, spread 0.020 (0.985)
net moment: 0.778 μB/atom
mean inverse hole mass: 0.05 per electron mass, spread 0.02 (0.06)
mean inverse electron mass: 2.40 per electron mass, spread 0.06 (2.38)

Polymorph F3 at 200 K: F3-7 55%, F3-21 34%, F3-1 11%. That is 2.3 effective orderings, and DFT moved 14% of the weight.
volume: 32.17 Å³/atom, spread 0.01 (32.17)
r²SCAN+rVV10 gap: 0.972 eV, spread 0.015 (0.974)
r²SCAN+rVV10 direct gap: 0.972 eV, spread 0.015 (0.974)
net moment: 0.778 μB/atom
mean inverse hole mass: 0.05 per electron mass, spread 0.01 (0.05)
mean inverse electron mass: 2.42 per electron mass, spread 0.04 (2.42)

Polymorph F3 at 300 K: F3-7 53%, F3-21 38%, F3-1 7.8%. That is 2.3 effective orderings, and DFT moved 11% of the weight.
volume: 32.17 Å³/atom, spread 0.01 (32.17)
r²SCAN+rVV10 gap: 0.970 eV, spread 0.013 (0.972)
r²SCAN+rVV10 direct gap: 0.970 eV, spread 0.013 (0.972)
net moment: 0.778 μB/atom
mean inverse hole mass: 0.05 per electron mass, spread 0.01 (0.05)
mean inverse electron mass: 2.43 per electron mass, spread 0.04 (2.43)

Polymorph F3 at 450 K: F3-7 50%, F3-21 41%, F3-1 6.0%, F3-34 2.7%. That is 2.4 effective orderings, and DFT moved 8.4% of the weight.
volume: 32.17 Å³/atom, spread 0.02 (32.17)
r²SCAN+rVV10 gap: 0.970 eV, spread 0.012 (0.972)
r²SCAN+rVV10 direct gap: 0.970 eV, spread 0.012 (0.972)
net moment: 0.778 μB/atom
mean inverse hole mass: 0.05 per electron mass, spread 0.01 (0.05)
mean inverse electron mass: 2.43 per electron mass, spread 0.04 (2.43)

Polymorph F3 at 600 K: F3-7 49%, F3-21 42%, F3-1 5.2%, F3-34 4.6%. That is 2.4 effective orderings, and DFT moved 7.0% of the weight.
volume: 32.17 Å³/atom, spread 0.03 (32.18)
r²SCAN+rVV10 gap: 0.970 eV, spread 0.012 (0.972)
r²SCAN+rVV10 direct gap: 0.970 eV, spread 0.012 (0.972)
net moment: 0.778 μB/atom
mean inverse hole mass: 0.05 per electron mass, spread 0.01 (0.04)
mean inverse electron mass: 2.44 per electron mass, spread 0.03 (2.44)

Polymorph F3 at 750 K: F3-7 47%, F3-21 42%, F3-34 6.3%, F3-1 4.7%. That is 2.5 effective orderings, and DFT moved 6.0% of the weight.
volume: 32.17 Å³/atom, spread 0.03 (32.18)
r²SCAN+rVV10 gap: 0.970 eV, spread 0.012 (0.972)
r²SCAN+rVV10 direct gap: 0.970 eV, spread 0.012 (0.972)
net moment: 0.778 μB/atom
mean inverse hole mass: 0.04 per electron mass, spread 0.01 (0.04)
mean inverse electron mass: 2.44 per electron mass, spread 0.03 (2.44)

Polymorph F3 at 900 K: F3-7 46%, F3-21 42%, F3-34 7.8%, F3-1 4.4%. That is 2.5 effective orderings, and DFT moved 5.3% of the weight.
volume: 32.18 Å³/atom, spread 0.03 (32.18)
r²SCAN+rVV10 gap: 0.971 eV, spread 0.012 (0.972)
r²SCAN+rVV10 direct gap: 0.971 eV, spread 0.012 (0.972)
net moment: 0.778 μB/atom
mean inverse hole mass: 0.04 per electron mass, spread 0.01 (0.04)
mean inverse electron mass: 2.44 per electron mass, spread 0.03 (2.44)

Polymorph F3 at 1050 K: F3-7 45%, F3-21 42%, F3-34 9.1%, F3-1 4.2%. That is 2.6 effective orderings, and DFT moved 4.7% of the weight.
volume: 32.18 Å³/atom, spread 0.03 (32.18)
r²SCAN+rVV10 gap: 0.971 eV, spread 0.012 (0.972)
r²SCAN+rVV10 direct gap: 0.971 eV, spread 0.012 (0.972)
net moment: 0.778 μB/atom
mean inverse hole mass: 0.04 per electron mass, spread 0.01 (0.04)
mean inverse electron mass: 2.44 per electron mass, spread 0.03 (2.44)

Polymorph F3 at 1200 K: F3-7 44%, F3-21 42%, F3-34 10%, F3-1 4.0%. That is 2.6 effective orderings, and DFT moved 4.3% of the weight.
volume: 32.18 Å³/atom, spread 0.04 (32.18)
r²SCAN+rVV10 gap: 0.971 eV, spread 0.012 (0.972)
r²SCAN+rVV10 direct gap: 0.971 eV, spread 0.012 (0.972)
net moment: 0.778 μB/atom
mean inverse hole mass: 0.04 per electron mass, spread 0.01 (0.04)
mean inverse electron mass: 2.44 per electron mass, spread 0.03 (2.44)

Polymorph F3 at 1500 K: F3-7 43%, F3-21 41%, F3-34 12%, F3-1 3.8%. That is 2.7 effective orderings, and DFT moved 3.7% of the weight.
volume: 32.18 Å³/atom, spread 0.04 (32.18)
r²SCAN+rVV10 gap: 0.971 eV, spread 0.012 (0.972)
r²SCAN+rVV10 direct gap: 0.971 eV, spread 0.012 (0.972)
net moment: 0.778 μB/atom
mean inverse hole mass: 0.04 per electron mass, spread 0.01 (0.04)
mean inverse electron mass: 2.44 per electron mass, spread 0.03 (2.44)

Polymorph F3 at 1800 K: F3-7 42%, F3-21 41%, F3-34 13%, F3-1 3.6%. That is 2.7 effective orderings, and DFT moved 3.3% of the weight.
volume: 32.18 Å³/atom, spread 0.04 (32.19)
r²SCAN+rVV10 gap: 0.972 eV, spread 0.012 (0.972)
r²SCAN+rVV10 direct gap: 0.972 eV, spread 0.012 (0.972)
net moment: 0.778 μB/atom
mean inverse hole mass: 0.04 per electron mass, spread 0.01 (0.04)
mean inverse electron mass: 2.44 per electron mass, spread 0.03 (2.44)

Polymorph S268, which is taken as one ordered structure:
volume: 32.42 Å³/atom
r²SCAN+rVV10 gap: 0.953 eV
r²SCAN+rVV10 direct gap: 0.954 eV
net moment: 0.778 μB/atom
mean inverse hole mass: 0.01 per electron mass
mean inverse electron mass: 2.35 per electron mass

Polymorph S271, which is taken as one ordered structure:
volume: 32.51 Å³/atom
r²SCAN+rVV10 gap: 1.003 eV
r²SCAN+rVV10 direct gap: 1.003 eV
net moment: 0.778 μB/atom
mean inverse hole mass: 0.01 per electron mass
mean inverse electron mass: 2.39 per electron mass

Polymorph S272, which is taken as one ordered structure:
volume: 32.54 Å³/atom
r²SCAN+rVV10 gap: 1.036 eV
r²SCAN+rVV10 direct gap: 1.036 eV
net moment: 0.778 μB/atom
mean inverse hole mass: 0.00 per electron mass
mean inverse electron mass: 2.40 per electron mass

Polymorph S299, which is taken as one ordered structure, from its state S322:
volume: 33.70 Å³/atom
r²SCAN+rVV10 gap: 1.030 eV
r²SCAN+rVV10 direct gap: 1.030 eV
net moment: 0.778 μB/atom
mean inverse hole mass: 0.01 per electron mass
mean inverse electron mass: 2.50 per electron mass

Polymorph S286, which is taken as one ordered structure:
volume: 32.52 Å³/atom
r²SCAN+rVV10 gap: 0.966 eV
r²SCAN+rVV10 direct gap: 0.973 eV
net moment: 0.778 μB/atom
mean inverse hole mass: 0.03 per electron mass
mean inverse electron mass: 2.44 per electron mass

Polymorph S403, which is taken as one ordered structure:
volume: 32.46 Å³/atom
r²SCAN+rVV10 gap: 0.963 eV
r²SCAN+rVV10 direct gap: 0.969 eV
net moment: 0.778 μB/atom
mean inverse hole mass: 0.02 per electron mass
mean inverse electron mass: 2.50 per electron mass

The average r²SCAN+rVV10 gap of polymorph F1 at 300 K, as each ordering's share times its value:
S2: 0.9845 × 1.004 = 0.9879
F1-1: 0.0155 × 0.978 = 0.0151
The sum is 1.0031 over shares of 1.0000, which gives 1.003 eV.

The average r²SCAN+rVV10 gap of polymorph F1 at 900 K, as each ordering's share times its value:
S2: 0.9910 × 1.004 = 0.9945
F1-1: 0.0090 × 0.978 = 0.0088
The sum is 1.0033 over shares of 1.0000, which gives 1.003 eV.

The average r²SCAN+rVV10 gap of polymorph F2 at 300 K, as each ordering's share times its value:
F2-14: 0.6040 × 0.997 = 0.6024
F2-1: 0.2559 × 1.015 = 0.2598
F2-31: 0.1031 × 0.984 = 0.1014
F2-58: 0.0370 × 1.030 = 0.0381
The sum is 1.0018 over shares of 1.0000, which gives 1.002 eV.

The average r²SCAN+rVV10 gap of polymorph F2 at 900 K, as each ordering's share times its value:
F2-14: 0.4770 × 0.997 = 0.4757
F2-31: 0.2485 × 0.984 = 0.2445
F2-58: 0.1824 × 1.030 = 0.1879
F2-1: 0.0922 × 1.015 = 0.0936
The sum is 1.0018 over shares of 1.0001, which gives 1.002 eV.

The average r²SCAN+rVV10 gap of polymorph F3 at 300 K, as each ordering's share times its value:
F3-7: 0.5303 × 0.968 = 0.5132
F3-21: 0.3825 × 0.965 = 0.3690
F3-1: 0.0783 × 1.013 = 0.0793
F3-34: 0.0088 × 0.993 = 0.0088
The sum is 0.9703 over shares of 0.9999, which gives 0.970 eV.

The average r²SCAN+rVV10 gap of polymorph F3 at 900 K, as each ordering's share times its value:
F3-7: 0.4587 × 0.968 = 0.4439
F3-21: 0.4189 × 0.965 = 0.4041
F3-34: 0.0785 × 0.993 = 0.0779
F3-1: 0.0440 × 1.013 = 0.0446
The sum is 0.9705 over shares of 1.0000, which gives 0.970 eV.

The mean density of states of polymorph F1 at 300 K, per eV and atom, every 0.2 eV from -8 eV, with each ordering's valence top or Fermi level at 0:
0.00 0.00 0.01 0.28 0.69 0.13 0.00 0.00 0.00 0.06 0.51 1.06 1.24 1.35 1.43 1.49 1.33 1.43 1.49 1.56 1.62 2.01 1.60 0.64 0.06 0.00 0.00 0.00 0.00 0.00 0.00 0.00 0.00 0.00 0.00 0.00 0.00 0.00 0.01 1.21 2.53 0.12 0.00 0.00 0.00 0.01 0.04 0.14 0.24 0.46 0.58 0.89 0.92 0.86 0.83 0.97 1.04 1.06 1.02 0.97

The mean density of states of polymorph F1 at 900 K, per eV and atom, every 0.2 eV from -8 eV, with each ordering's valence top or Fermi level at 0:
0.00 0.00 0.01 0.28 0.69 0.14 0.00 0.00 0.00 0.06 0.51 1.06 1.24 1.35 1.43 1.49 1.33 1.43 1.49 1.56 1.62 2.01 1.60 0.64 0.06 0.00 0.00 0.00 0.00 0.00 0.00 0.00 0.00 0.00 0.00 0.00 0.00 0.00 0.01 1.20 2.53 0.12 0.00 0.00 0.00 0.01 0.04 0.14 0.24 0.46 0.58 0.89 0.92 0.86 0.83 0.97 1.04 1.06 1.02 0.97

The mean density of states of polymorph F2 at 300 K, per eV and atom, every 0.2 eV from -8 eV, with each ordering's valence top or Fermi level at 0:
0.00 0.00 0.01 0.28 0.61 0.20 0.01 0.00 0.00 0.07 0.39 0.97 1.33 1.48 1.48 1.38 1.11 1.29 1.58 1.90 1.82 1.67 1.57 0.70 0.14 0.00 0.00 0.00 0.00 0.00 0.00 0.00 0.00 0.00 0.00 0.00 0.00 0.00 0.11 1.98 1.73 0.06 0.00 0.00 0.00 0.02 0.01 0.10 0.29 0.49 0.66 0.76 0.81 0.88 0.94 0.95 0.99 1.02 1.03 1.02 0.96

The mean density of states of polymorph F2 at 900 K, per eV and atom, every 0.2 eV from -8 eV, with each ordering's valence top or Fermi level at 0:
0.00 0.00 0.01 0.25 0.63 0.21 0.01 0.00 0.00 0.07 0.37 0.96 1.34 1.48 1.47 1.36 1.12 1.31 1.56 1.88 1.82 1.67 1.60 0.72 0.15 0.00 0.00 0.00 0.00 0.00 0.00 0.00 0.00 0.00 0.00 0.00 0.00 0.00 0.12 2.08 1.64 0.05 0.00 0.00 0.00 0.02 0.01 0.10 0.30 0.50 0.63 0.76 0.82 0.85 0.95 0.94 1.01 1.03 1.04 1.01 0.97

The mean density of states of polymorph F3 at 300 K, per eV and atom, every 0.2 eV from -8 eV, with each ordering's valence top or Fermi level at 0:
0.00 0.00 0.04 0.30 0.54 0.23 0.01 0.00 0.00 0.10 0.48 1.07 1.19 1.46 1.41 1.35 1.31 1.23 1.44 1.97 1.86 1.66 1.32 0.66 0.36 0.02 0.00 0.00 0.00 0.00 0.00 0.00 0.00 0.00 0.00 0.00 0.00 0.00 0.16 2.21 1.47 0.04 0.00 0.00 0.00 0.02 0.03 0.21 0.33 0.41 0.62 0.74 0.75 0.84 0.94 1.00 1.04 1.05 0.99 1.01 0.99

The mean density of states of polymorph F3 at 900 K, per eV and atom, every 0.2 eV from -8 eV, with each ordering's valence top or Fermi level at 0:
0.00 0.00 0.04 0.29 0.54 0.23 0.01 0.00 0.00 0.10 0.47 1.06 1.20 1.45 1.41 1.34 1.30 1.24 1.44 1.97 1.86 1.64 1.33 0.68 0.36 0.02 0.00 0.00 0.00 0.00 0.00 0.00 0.00 0.00 0.00 0.00 0.00 0.00 0.15 2.22 1.47 0.04 0.00 0.00 0.00 0.02 0.04 0.21 0.33 0.41 0.62 0.74 0.75 0.84 0.94 1.00 1.05 1.05 0.99 1.00 0.99

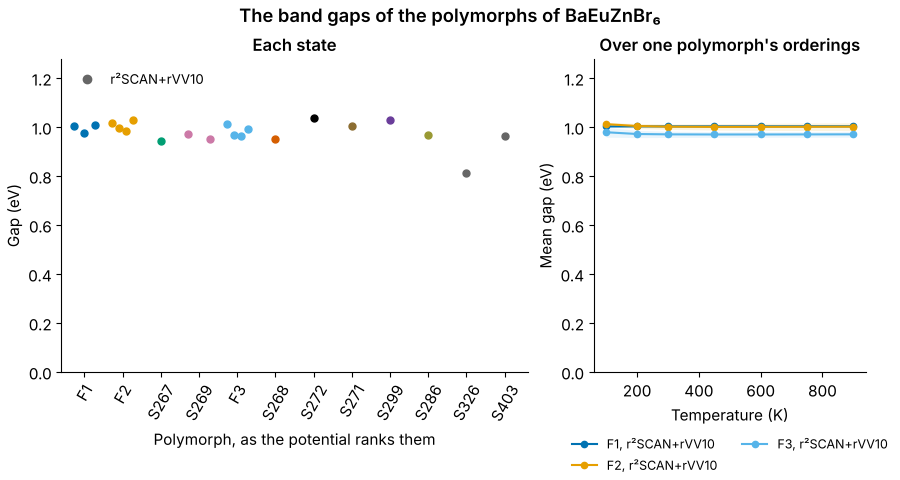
Left, the gaps of each polymorph's states that have DFT; in r²SCAN+rVV10 F1 has 0.98 to 1.01 eV, counting the cell that began quasirandom. Right, each polymorph with shared sites averaged over its own static orderings alone, with their spread shaded. In r²SCAN+rVV10 F1 has 1.00 eV at 300 K and 1.00 at 900 K; F2 has 1.00 eV at 300 K and 1.00 at 900 K; F3 has 0.97 eV at 300 K and 0.97 at 900 K.

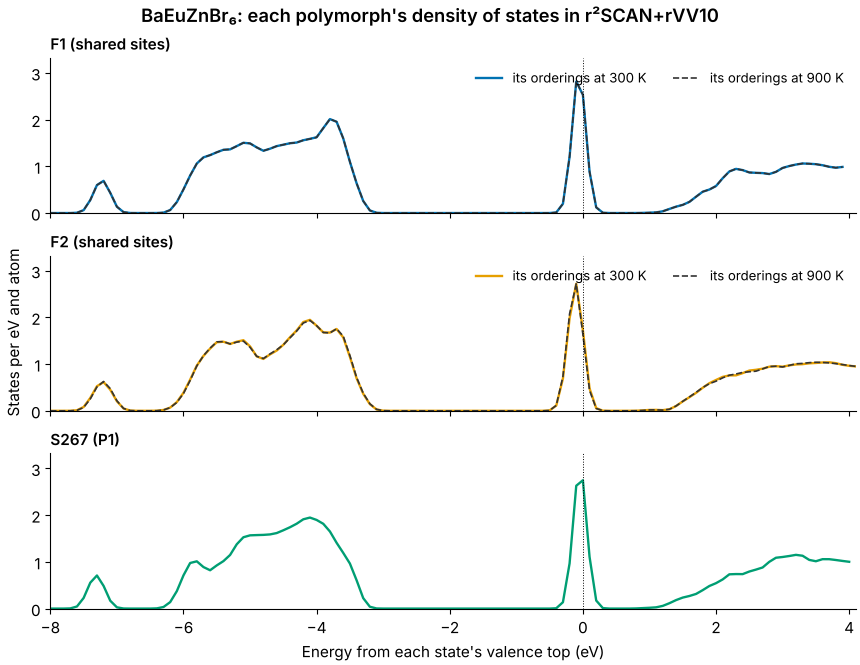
The density of states of F1, F2 and S267, the lowest 3 polymorphs in the potential at 300 K that have DFT. F1 and F2 are each averaged over its own static orderings, as weighted at 300 and 900 K. Each state's valence top is put at 0, and each is smeared by 0.1 eV.
